# Local structure and the atoms' vibrations: MnSn4HN3, polymorph F1

The nominal charges in MnSn4HN3 are Mn +2, Sn +2, H -1 and N -3.

The phonons here are calculated in the learned interatomic potential that was used for the structure search.

Total scattering and X-ray absorption fine structure see distances between atoms, blurred by vibration. Neighbours tend to move together, so the blur is less than their separate motions would give. For two atoms joined by the unit vector d, the mean square relative displacement is σ² = d·U₁·d + d·U₂·d − 2⟨(d·u₁)(d·u₂)⟩, where U is an atom's own mean square displacement and the last term is summed over all the phonons with their phases.

Polymorph F1's values are those of ordering F1-1 (Pm, 9 atoms) alone. It stands for 100% of the weight at 300 K, which is its own and that of any other orderings that weren't calculated and are assigned to it. It is periodic, so disorder among the sites isn't included.

## Polymorph F1

The phonons are the learned potential's, from a supercell of 2637 atoms and a mesh of 20×14×6 wave vectors. Distances are those of its static structure, with no thermal expansion.

### Near contacts

Each row is a set of contacts that symmetry makes equal, in the first shell of its two elements. Two elements are listed if their shortest distance is within 1.25 times the larger of their nearest-neighbour distances. A shell ends at the widest gap in their distances that begins within 1.35 times the shortest. σ² is in Å². The last column is the share of the two atoms' separate motion at 300 K that their moving together removes.

| Pair | Length (Å) | In the primitive cell | σ² at 20 K | σ² at 100 K | σ² at 200 K | σ² at 300 K | σ² at 450 K | σ² at 600 K | Correlation |
| --- | --- | --- | --- | --- | --- | --- | --- | --- | --- |
| H–N | 1.028 | 1 | 0.0054 | 0.0054 | 0.0054 | 0.0054 | 0.0054 | 0.0054 | 77% |
| Sn–H | 2.565 | 2 | 0.0150 | 0.0150 | 0.0152 | 0.0159 | 0.0176 | 0.0200 | 50% |
| Sn–H | 2.824 | 2 | 0.0138 | 0.0164 | 0.0209 | 0.0259 | 0.0341 | 0.0427 | 20% |
| Mn–N | 2.100 | 1 | 0.0034 | 0.0035 | 0.0040 | 0.0048 | 0.0063 | 0.0080 | 74% |
| Mn–N | 2.103 | 2 | 0.0034 | 0.0035 | 0.0040 | 0.0048 | 0.0063 | 0.0079 | 70% |
| Mn–N | 2.111 | 1 | 0.0033 | 0.0034 | 0.0038 | 0.0045 | 0.0059 | 0.0075 | 76% |
| Sn–N | 2.065 | 1 | 0.0024 | 0.0024 | 0.0026 | 0.0030 | 0.0037 | 0.0045 | 85% |
| Sn–N | 2.103 | 1 | 0.0026 | 0.0027 | 0.0030 | 0.0035 | 0.0044 | 0.0055 | 80% |
| Sn–N | 2.125 | 2 | 0.0027 | 0.0027 | 0.0029 | 0.0034 | 0.0043 | 0.0053 | 78% |
| Sn–N | 2.141 | 2 | 0.0029 | 0.0029 | 0.0033 | 0.0039 | 0.0050 | 0.0063 | 75% |
| Sn–N | 2.194 | 1 | 0.0031 | 0.0033 | 0.0039 | 0.0049 | 0.0065 | 0.0082 | 74% |

Where a shell is narrow, a measurement sees its thermal σ² and the static variance of its lengths added together. By kind, and split at any gap of over 0.2 Å, these are:

| Pair | Contacts in the primitive cell | Mean length (Å) | Static variance (Å²) | Thermal σ² at 20 K (Å²) | At 300 K | Range of lengths (Å) | Range of σ² at 300 K |
| --- | --- | --- | --- | --- | --- | --- | --- |
| H–N | 1 | 1.028 | 0.0000 | 0.0054 | 0.0054 | 1.028 to 1.028 | 0.0054 to 0.0054 |
| Sn–H from 2.56 Å | 2 | 2.565 | 0.0000 | 0.0150 | 0.0159 | 2.565 to 2.565 | 0.0159 to 0.0159 |
| Sn–H from 2.82 Å | 2 | 2.824 | 0.0000 | 0.0138 | 0.0259 | 2.824 to 2.824 | 0.0259 to 0.0259 |
| Mn–N | 4 | 2.104 | 0.0000 | 0.0034 | 0.0047 | 2.100 to 2.111 | 0.0045 to 0.0048 |
| Sn–N | 7 | 2.128 | 0.0013 | 0.0028 | 0.0037 | 2.065 to 2.194 | 0.0030 to 0.0049 |

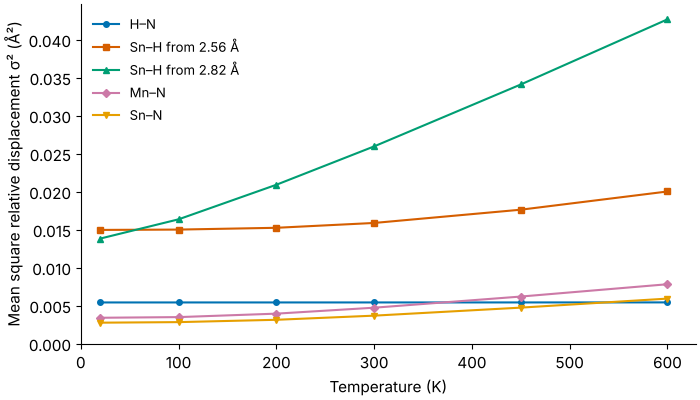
The mean σ² of each kind of near contact in F1. A stiff bond has a small value that rises slowly.

### Pair distribution

Every pair within 13.5 Å adds a Gaussian of variance σ² at its distance. With ρᵢⱼ(r) the pairs of two elements per Å and per atom, each counted from both of its atoms, ρ the atoms per Å³ and w an element's weight, G(r) = Σ wᵢ·wⱼ·ρᵢⱼ(r)/(⟨w⟩²·r) − 4πr·ρ. Here ρ = 1/16.996. For X-rays w is taken as the atomic number, and for neutrons it is the natural element's scattering length in pymatgen's table. That length is negative for H and Mn, whose pairs with the other elements give negative peaks. At 300 K, in 1/Å²:

| r (Å) | X-rays | neutrons |
| --- | --- | --- |
| 1.20 | −0.89 | −0.98 |
| 1.30 | −0.96 | −0.96 |
| 1.40 | −1.04 | −1.04 |
| 1.50 | −1.11 | −1.11 |
| 1.60 | −1.18 | −1.18 |
| 1.70 | −1.26 | −1.26 |
| 1.80 | −1.33 | −1.33 |
| 1.90 | −1.39 | −1.42 |
| 2.00 | −0.90 | −0.70 |
| 2.10 | 0.88 | 4.24 |
| 2.20 | −0.39 | 2.20 |
| 2.30 | −1.58 | −1.27 |
| 2.40 | −1.75 | −1.96 |
| 2.50 | −1.81 | −2.26 |
| 2.60 | −1.87 | −2.41 |
| 2.70 | −1.88 | −2.39 |
| 2.80 | −1.24 | −2.08 |
| 2.90 | −0.05 | −1.49 |
| 3.00 | 0.28 | −1.18 |
| 3.10 | 0.82 | −0.24 |
| 3.20 | 1.57 | 1.89 |
| 3.30 | 3.89 | 5.07 |
| 3.40 | 5.12 | 6.20 |
| 3.50 | 3.66 | 2.83 |
| 3.60 | 3.13 | −0.07 |
| 3.70 | 1.08 | −0.56 |
| 3.80 | −0.39 | 0.36 |
| 3.90 | −0.32 | 1.51 |
| 4.00 | −0.49 | 1.54 |
| 4.10 | −1.15 | 0.77 |
| 4.20 | −1.49 | 0.33 |
| 4.30 | −1.24 | −0.38 |
| 4.40 | −0.87 | −1.40 |
| 4.50 | −0.98 | −2.17 |
| 4.60 | −1.11 | −2.26 |
| 4.70 | −0.43 | −1.21 |
| 4.80 | 0.43 | −0.16 |
| 4.90 | 0.22 | −0.69 |
| 5.00 | −0.97 | −2.06 |
| 5.10 | −1.70 | −2.35 |
| 5.20 | −1.44 | −0.92 |
| 5.30 | −1.45 | −0.01 |
| 5.40 | −1.99 | −0.73 |
| 5.50 | −2.29 | −2.15 |
| 5.60 | −1.80 | −2.59 |
| 5.70 | −0.29 | −0.68 |
| 5.80 | 2.25 | 2.89 |
| 5.90 | 4.20 | 4.83 |
| 6.00 | 3.94 | 3.62 |
| 6.10 | 2.93 | 2.39 |
| 6.20 | 2.35 | 2.17 |
| 6.30 | 1.15 | 1.48 |
| 6.40 | −0.64 | 0.09 |
| 6.50 | −1.83 | −1.40 |
| 6.60 | −1.89 | −1.91 |
| 6.70 | −0.88 | −0.81 |
| 6.80 | 0.16 | 0.34 |
| 6.90 | 0.86 | 0.92 |
| 7.00 | 1.25 | 1.61 |
| 7.10 | 0.82 | 1.44 |
| 7.20 | −0.11 | 0.20 |
| 7.30 | −0.84 | −0.91 |
| 7.40 | −1.10 | −1.52 |
| 7.50 | −0.76 | −1.59 |
| 7.60 | 0.25 | −1.14 |
| 7.70 | 1.35 | −0.81 |
| 7.80 | 1.73 | −0.74 |
| 7.90 | 0.78 | −0.47 |
| 8.00 | −1.15 | −0.81 |

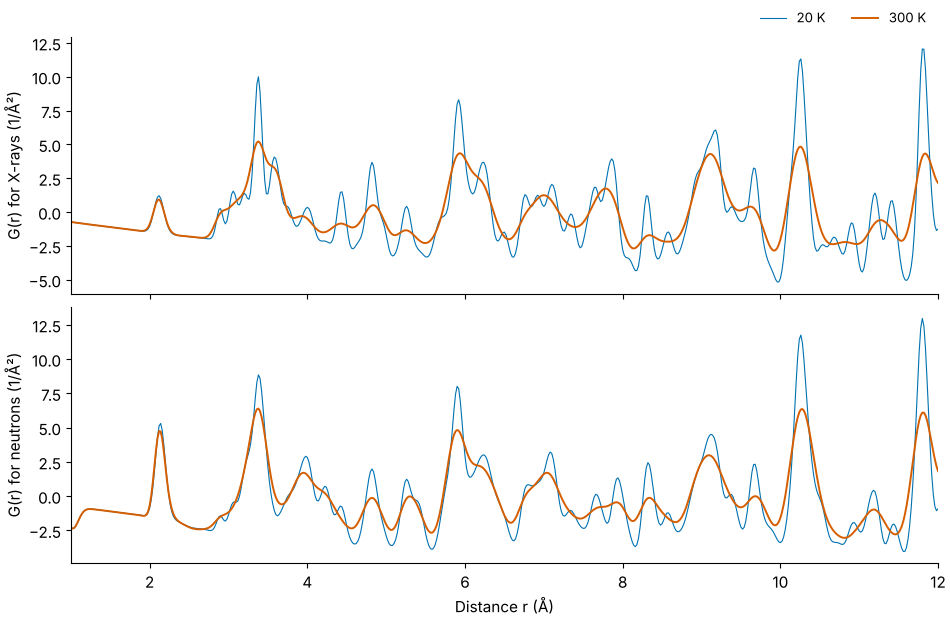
The reduced pair distribution function of F1 at 20 and 300 K, weighted for X-rays and for neutrons. The peaks' widths come from harmonic vibration alone, with no instrument's blur.

### Kinetic energies and isotopes

An atom's kinetic energy K is half of its share of every mode's energy, and its mean force constant is its mass times its mean square angular frequency. K exceeds the classical 3kT/2 by an amount that, when hot, goes as the force constant over the mass, so among one element's sites the stiffest draws the heavy isotopes most. Modes too soft to count elsewhere are given their classical energy here. For a nominal isotope one unit heavier than the element's mean mass m, whether or not it has one, ln β = (K/kT − 3/2)/(m + 1), to first order in the mass. For the first site below at 300 K that is (153.063/25.852 − 1.5)/(1.01 + 1) = 2201.57×10⁻³. Between two phases at equilibrium the difference of their 1000 ln β is the vibrational part of the fractionation, per thousand. In the heaviest elements the nucleus's size matters more.

| Element | Atoms | Nearest neighbour (Å) | K at 20 K (meV) | K at 300 K | K at 600 K | Force constant (N/m) | 1000 ln β at 300 K | At 600 K |
| --- | --- | --- | --- | --- | --- | --- | --- | --- |
| H | 1 | 1.028 | 150.714 | 153.063 | 167.487 | 234 | 2201.57 | 866.20 |
| N | 1 | 2.100 | 43.107 | 54.075 | 85.696 | 185 | 39.43 | 10.49 |
| N | 1 | 1.028 | 48.411 | 59.894 | 90.815 | 385 | 54.43 | 17.09 |
| N | 1 | 2.065 | 45.871 | 56.195 | 86.942 | 214 | 44.89 | 12.10 |
| Mn | 1 | 2.100 | 18.386 | 42.333 | 79.391 | 162 | 2.46 | 0.63 |
| Sn | 1 | 2.065 | 14.371 | 41.383 | 78.915 | 260 | 0.84 | 0.22 |
| Sn | 1 | 2.103 | 13.515 | 40.900 | 78.650 | 208 | 0.69 | 0.18 |
| Sn | 1 | 2.194 | 9.380 | 39.721 | 78.034 | 90 | 0.30 | 0.08 |
| Sn | 1 | 2.824 | 8.226 | 39.455 | 77.896 | 64 | 0.22 | 0.06 |

## Limits

As a test, six supercells were drawn from the harmonic phonons' own distribution of displacements, with zero-point motion. This is the rms force that the harmonic constants miss in them, as a share of the whole, at the first of 100, 300 and 600 K where it passes 40%. The test's supercell is smaller than the phonons', and has harmonic constants of its own. A large share need not shift an element's mean frequency much.

| T (K) | All atoms of F1 | H | N | Mn | Sn |
| --- | --- | --- | --- | --- | --- |
| 100 | 40% | 44% | 40% | 22% | 20% |
| 600 | 40% | 48% | 41% | 33% | 31% |

The motion is harmonic, so the peaks are symmetric. These values have no error bar of their own. The potential has no spins, so magnetic order, its heat capacity and its coupling to the lattice are left out. In F1 40% of the rms force at 600 K isn't harmonic, so its values at that temperature and above are rough. For H in F1 44% of the rms force isn't harmonic at 100 K, so that element's motion is rough from there. No separate long-range electric term is added to the phonons, so the splitting of longitudinal from transverse optical modes is missing at Γ and rough near it. A shell ends at the widest gap in its distances that begins within 1.35 times the shortest. For loose contacts a small change of structure can move that end far, so their counts and means can't be compared between polymorphs. The Sn–H contacts stop at 2.824 Å, and the next is at 3.519 Å. Hydrogen's ln β is rough, since it is first order in a mass that doubles.
